# Permittivity and Born charges: Ag4B2OF8, polymorph S38

The nominal charges in Ag4B2OF8 are Ag +1, B +3, O -2 and F -1.

## The electrons' response

A steady field polarises the electrons while the nuclei stay where they are. Density-functional perturbation theory gives that response, local fields included, here in r²SCAN in our DFT code, starting from a mesh of 4×4×3 k-points. The cell is the one that was relaxed for the vibrations, in r²SCAN+rVV10, and the axes are its Cartesian ones. The gap in this run is 1.43 eV.

It returned the following, as our script lays it out, with the sites numbered from 0 in the order B1, B2, B3, B4, O1, O2, F1, F2, F3, F4, F5, F6, F7, F8, F9, F10, F11, F12, F13, F14, F15, F16, Ag1, Ag2, Ag3, Ag4, Ag5, Ag6, Ag7, Ag8.

```
  ε∞ (high-frequency dielectric tensor):
        2.891028     0.008471     0.010704
        0.008471     2.931043     0.009982
        0.010704     0.009982     2.753579
  Born effective charges Z* (e; rows j = field, columns β = displacement):
    site 0:
          2.432719    -0.063992    -0.121019
         -0.033692     2.472051    -0.208220
         -0.228940    -0.114986     2.524236
    site 1:
          2.548238     0.016424     0.166162
          0.040412     2.666607     0.120881
          0.226585     0.180431     2.407379
    site 2:
          2.548238     0.016424     0.166162
          0.040412     2.666607     0.120881
          0.226585     0.180431     2.407379
    site 3:
          2.432719    -0.063992    -0.121019
         -0.033692     2.472051    -0.208220
         -0.228940    -0.114986     2.524236
    site 4:
         -1.307802    -0.458087    -0.078117
         -0.461431    -1.893198    -0.066033
          0.013774     0.013775    -1.582042
    site 5:
         -1.307802    -0.458087    -0.078117
         -0.461431    -1.893198    -0.066033
          0.013774     0.013775    -1.582042
    site 6:
         -0.738441    -0.007320    -0.145780
         -0.030475    -1.181228    -0.222472
         -0.162895    -0.358934    -1.163238
    site 7:
         -0.730824     0.056354     0.112174
          0.003560    -1.343374     0.375053
          0.078799     0.337052    -1.063853
    site 8:
         -0.730824     0.056354     0.112174
          0.003560    -1.343374     0.375053
          0.078799     0.337052    -1.063853
    site 9:
         -0.738441    -0.007320    -0.145780
         -0.030475    -1.181228    -0.222472
         -0.162895    -0.358934    -1.163238
    site 10:
         -1.284378     0.139383     0.014521
          0.109958    -1.217608    -0.140985
          0.082197    -0.068520    -1.132197
    site 11:
         -1.304788     0.143557     0.053063
          0.105200    -1.182048     0.116542
          0.000526     0.032454    -1.175041
    site 12:
         -1.018053     0.112241     0.106448
          0.100741    -0.936441    -0.261366
          0.071286    -0.257797    -1.377441
    site 13:
         -1.116340     0.177256    -0.259564
          0.189388    -0.908366     0.202760
         -0.229115     0.198860    -1.241064
    site 14:
         -1.116340     0.177256    -0.259564
          0.189388    -0.908366     0.202760
         -0.229115     0.198860    -1.241064
    site 15:
         -1.018053     0.112241     0.106448
          0.100741    -0.936441    -0.261366
          0.071286    -0.257797    -1.377441
    site 16:
         -1.348748     0.120687     0.300494
          0.150147    -0.941685    -0.058307
          0.353601    -0.046820    -1.020553
    site 17:
         -1.570155     0.105314    -0.176783
          0.112249    -0.923234     0.028402
         -0.220613     0.011450    -0.747386
    site 18:
         -1.570155     0.105314    -0.176783
          0.112249    -0.923234     0.028402
         -0.220613     0.011450    -0.747386
    site 19:
         -1.348748     0.120687     0.300494
          0.150147    -0.941685    -0.058307
          0.353601    -0.046820    -1.020553
    site 20:
         -1.304788     0.143557     0.053063
          0.105200    -1.182048     0.116542
          0.000526     0.032454    -1.175041
    site 21:
         -1.284378     0.139383     0.014521
          0.109958    -1.217608    -0.140985
          0.082197    -0.068520    -1.132197
    site 22:
          1.643040    -0.062354     0.013116
         -0.017942     1.330448     0.019360
          0.010680     0.008569     1.059853
    site 23:
          1.643040    -0.062354     0.013116
         -0.017942     1.330448     0.019360
          0.010680     0.008569     1.059853
    site 24:
          1.309311    -0.194974    -0.116776
         -0.185715     1.473899     0.147615
         -0.131392     0.153379     1.145117
    site 25:
          1.243636    -0.127708     0.184330
         -0.109829     1.461080    -0.065344
          0.195376    -0.076238     1.316804
    site 26:
          1.211121    -0.094126    -0.048009
         -0.099884     1.237447    -0.048155
         -0.072793    -0.036835     1.648744
    site 27:
          1.307938    -0.023996     0.029516
         -0.020461     1.353139     0.101405
          0.044916     0.062730     1.631644
    site 28:
          1.307938    -0.023996     0.029516
         -0.020461     1.353139     0.101405
          0.044916     0.062730     1.631644
    site 29:
          1.211121    -0.094126    -0.048009
         -0.099884     1.237447    -0.048155
         -0.072793    -0.036835     1.648744
  Z* charge neutrality: 0.02560693 e pre-enforcement
  ε∞ is read to err by 0.000199, Z* by 0.000134 e
```

This build chooses its own k-points for the field. Its relative estimates, times the values, put the error of ε∞ at 0.000199 and that of the charges at 0.000134 e.

The principal values of the electronic permittivity ε∞ are 2.752, 2.890 and 2.934, with a mean of 2.859. Their square roots, 1.659, 1.700 and 1.713, are the refractive indices well below the gap and above the vibrations.

## Born charges

A Born charge Z*(αβ) is the dipole along α that appears for each Å that the atom moves along β, which is also the force along β in a field along α. The charges have to sum to zero over the cell. Our DFT code's raw ones missed that by 0.026 e, which it took off itself. The printed tensors come to the following in e, for one atom of each site:

| Site | Atoms | Mean | Principal values of the symmetric part |
| --- | --- | --- | --- |
| B1 | 2 | 2.476 | 2.22 2.50 2.71 |
| B2 | 2 | 2.541 | 2.24 2.58 2.80 |
| O1 | 2 | -1.594 | -2.15 -1.58 -1.06 |
| F1 | 2 | -1.028 | -1.48 -0.93 -0.67 |
| F2 | 2 | -1.046 | -1.59 -0.88 -0.67 |
| F5 | 2 | -1.211 | -1.42 -1.16 -1.06 |
| F6 | 2 | -1.221 | -1.38 -1.22 -1.05 |
| F7 | 2 | -1.111 | -1.53 -1.00 -0.80 |
| F8 | 2 | -1.089 | -1.55 -0.93 -0.79 |
| F11 | 2 | -1.104 | -1.58 -0.92 -0.81 |
| F12 | 2 | -1.080 | -1.63 -0.91 -0.70 |
| Ag1 | 2 | 1.344 | 1.06 1.33 1.65 |
| Ag3 | 1 | 1.309 | 1.07 1.19 1.67 |
| Ag4 | 1 | 1.341 | 1.08 1.34 1.60 |
| Ag5 | 2 | 1.366 | 1.12 1.32 1.66 |
| Ag6 | 2 | 1.431 | 1.28 1.35 1.66 |

The mean Born charges are +2.51 on B (nominally +3), -1.59 on O (nominally -2), -1.11 on F (nominally -1) and +1.37 on Ag (nominally +1). A Born charge differs from the ion's own charge because electrons shift along the bonds as their lengths change. The nominal charges are only those assumed for the formula, and needn't be the ions' own.

## The lattice's part

In a slow field the ions move too, along the modes that were calculated for the vibrations at Γ. A mode with the mass-weighted eigenvector e has the dipole p(α) = Σ Z*(αβ) e(β)/√m, summed over the atoms, and adds 4π(e²/4πε₀) p(α) p(β)/(V ω²) to the permittivity, where e²/4πε₀ = 14.400 eV Å.

For the mode that adds most, at 18 cm⁻¹ (Au), |p|² is 0.02944 e²/amu, ω² is 0.00122 eV/Å²/amu and V is 366.67 Å³. So it adds 4π × 14.400 × 0.02944/(366.67 × 0.00122) = 11.916 to the trace, or 3.972 to the mean. All the real modes that carry a dipole follow.

| cm⁻¹ | Symmetry | Dipole p (e/√amu) | Δε xx | yy | zz | yz | xz | xy | Mean |
| --- | --- | --- | --- | --- | --- | --- | --- | --- | --- |
| 18.2 | Au | -0.1185 -0.1215 0.0252 | 5.681 | 5.978 | 0.258 | -1.241 | -1.210 | 5.828 | 3.972 |
| 28.1 | Au | 0.0371 0.0395 -0.0123 | 0.233 | 0.264 | 0.026 | -0.082 | -0.077 | 0.248 | 0.174 |
| 41.3 | Au | 0.0025 -0.0137 -0.0162 | 0.001 | 0.015 | 0.021 | 0.017 | -0.003 | -0.003 | 0.012 |
| 48.5 | Au | 0.0702 0.1303 -0.0950 | 0.282 | 0.968 | 0.515 | -0.706 | -0.381 | 0.522 | 0.588 |
| 51.9 | Au | 0.0206 0.0068 0.1111 | 0.021 | 0.002 | 0.615 | 0.037 | 0.114 | 0.007 | 0.213 |
| 52.6 | Au | 0.1414 0.0709 0.0432 | 0.971 | 0.244 | 0.091 | 0.149 | 0.297 | 0.487 | 0.435 |
| 55.9 | Au | -0.0494 -0.1391 0.0693 | 0.105 | 0.831 | 0.206 | -0.414 | -0.147 | 0.295 | 0.381 |
| 63.1 | Au | 0.0443 0.0809 0.0146 | 0.066 | 0.221 | 0.007 | 0.040 | 0.022 | 0.121 | 0.098 |
| 66.3 | Au | 0.0509 -0.0049 0.0406 | 0.079 | 0.001 | 0.050 | -0.006 | 0.063 | -0.008 | 0.043 |
| 71.3 | Au | -0.0100 0.0824 0.0604 | 0.003 | 0.179 | 0.096 | 0.131 | -0.016 | -0.022 | 0.093 |
| 79.0 | Au | 0.0490 0.1240 -0.0552 | 0.052 | 0.330 | 0.065 | -0.147 | -0.058 | 0.131 | 0.149 |
| 83.1 | Au | 0.0923 0.0176 0.0945 | 0.166 | 0.006 | 0.173 | 0.032 | 0.169 | 0.031 | 0.115 |
| 95.7 | Au | 0.0160 0.1449 0.0597 | 0.004 | 0.307 | 0.052 | 0.127 | 0.014 | 0.034 | 0.121 |
| 110.5 | Au | -0.3871 0.0554 0.0939 | 1.648 | 0.034 | 0.097 | 0.057 | -0.400 | -0.236 | 0.593 |
| 117.8 | Au | -0.1181 0.0901 -0.1740 | 0.135 | 0.079 | 0.293 | -0.152 | 0.199 | -0.103 | 0.169 |
| 125.3 | Au | 0.0463 -0.0186 0.1680 | 0.018 | 0.003 | 0.241 | -0.027 | 0.066 | -0.007 | 0.087 |
| 134.0 | Au | 0.0229 -0.3338 -0.0839 | 0.004 | 0.833 | 0.053 | 0.209 | -0.014 | -0.057 | 0.297 |
| 138.5 | Au | -0.0435 -0.2555 -0.0373 | 0.013 | 0.457 | 0.010 | 0.067 | 0.011 | 0.078 | 0.160 |
| 143.1 | Au | 0.1197 -0.1560 0.0556 | 0.094 | 0.159 | 0.020 | -0.057 | 0.044 | -0.122 | 0.091 |
| 155.7 | Au | 0.0749 0.0847 0.1819 | 0.031 | 0.040 | 0.183 | 0.085 | 0.075 | 0.035 | 0.085 |
| 172.7 | Au | 0.3242 0.3047 -0.0488 | 0.473 | 0.418 | 0.011 | -0.067 | -0.071 | 0.445 | 0.300 |
| 182.9 | Au | -0.0604 -0.0028 -0.2229 | 0.015 | 0.000 | 0.199 | 0.003 | 0.054 | 0.001 | 0.071 |
| 206.1 | Au | 0.0727 0.0630 0.0741 | 0.017 | 0.013 | 0.017 | 0.015 | 0.017 | 0.014 | 0.016 |
| 242.7 | Au | -0.1396 0.0486 -0.4045 | 0.044 | 0.005 | 0.373 | -0.045 | 0.129 | -0.015 | 0.141 |
| 267.4 | Au | -0.2663 0.1145 0.3234 | 0.133 | 0.025 | 0.196 | 0.070 | -0.162 | -0.057 | 0.118 |
| 304.4 | Au | 0.0536 -0.0901 -0.0286 | 0.004 | 0.012 | 0.001 | 0.004 | -0.002 | -0.007 | 0.006 |
| 310.2 | Au | 0.0761 -0.0607 -0.0152 | 0.008 | 0.005 | 0.000 | 0.001 | -0.002 | -0.006 | 0.005 |
| 320.5 | Au | -0.3413 0.2841 -0.1994 | 0.152 | 0.105 | 0.052 | -0.074 | 0.089 | -0.127 | 0.103 |
| 330.1 | Au | 0.2203 -0.2294 0.0484 | 0.060 | 0.065 | 0.003 | -0.014 | 0.013 | -0.062 | 0.042 |
| 354.3 | Au | -0.2119 0.1665 0.3641 | 0.048 | 0.030 | 0.142 | 0.065 | -0.083 | -0.038 | 0.073 |
| 388.8 | Au | 0.0884 -0.0041 0.0249 | 0.007 | 0.000 | 0.001 | 0.000 | 0.002 | 0.000 | 0.002 |
| 444.7 | Au | 0.0382 0.0247 -0.1138 | 0.001 | 0.000 | 0.009 | -0.002 | -0.003 | 0.001 | 0.003 |
| 469.9 | Au | -0.0942 -0.1280 -0.0262 | 0.005 | 0.010 | 0.000 | 0.002 | 0.001 | 0.007 | 0.005 |
| 493.8 | Au | -0.0065 -0.0246 -0.0536 | 0.000 | 0.000 | 0.002 | 0.001 | 0.000 | 0.000 | 0.001 |
| 551.1 | Au | 0.1615 -0.1285 0.0303 | 0.012 | 0.007 | 0.000 | -0.002 | 0.002 | -0.009 | 0.006 |
| 564.2 | Au | -0.1698 -0.3220 0.0397 | 0.012 | 0.044 | 0.001 | -0.005 | -0.003 | 0.023 | 0.019 |
| 616.3 | Au | -0.0249 -0.0467 0.0789 | 0.000 | 0.001 | 0.002 | -0.001 | -0.001 | 0.000 | 0.001 |
| 738.3 | Au | 0.0232 0.0097 -0.0858 | 0.000 | 0.000 | 0.002 | 0.000 | 0.000 | 0.000 | 0.001 |
| 798.4 | Au | -0.3693 -0.6400 0.0351 | 0.029 | 0.086 | 0.000 | -0.005 | -0.003 | 0.050 | 0.038 |
| 938.5 | Au | 0.7655 -0.0134 -0.3293 | 0.089 | 0.000 | 0.017 | 0.001 | -0.038 | -0.002 | 0.035 |
| 945.1 | Au | -1.0923 0.6387 -0.1244 | 0.179 | 0.061 | 0.002 | -0.012 | 0.020 | -0.105 | 0.081 |
| 986.3 | Au | 0.6654 -0.8203 -0.4886 | 0.061 | 0.093 | 0.033 | 0.055 | -0.045 | -0.075 | 0.062 |
| 1041.3 | Au | 0.3816 -0.0992 1.4530 | 0.018 | 0.001 | 0.261 | -0.018 | 0.069 | -0.005 | 0.094 |
| 1122.7 | Au | -0.6036 -0.9909 -0.5020 | 0.039 | 0.105 | 0.027 | 0.053 | 0.032 | 0.064 | 0.057 |
| 1148.1 | Au | -0.5177 -0.9394 0.6753 | 0.027 | 0.090 | 0.046 | -0.065 | -0.036 | 0.050 | 0.055 |

With ε∞, the static permittivity is:

```
13.930   7.414  -1.240
 7.414  15.058  -1.910
-1.240  -1.910   7.223
```

Its principal values are 6.58, 7.37 and 22.26, with a mean of 12.07, of which the lattice gives 76%. It is the value at fixed cell shape, harmonic and at 0 K.

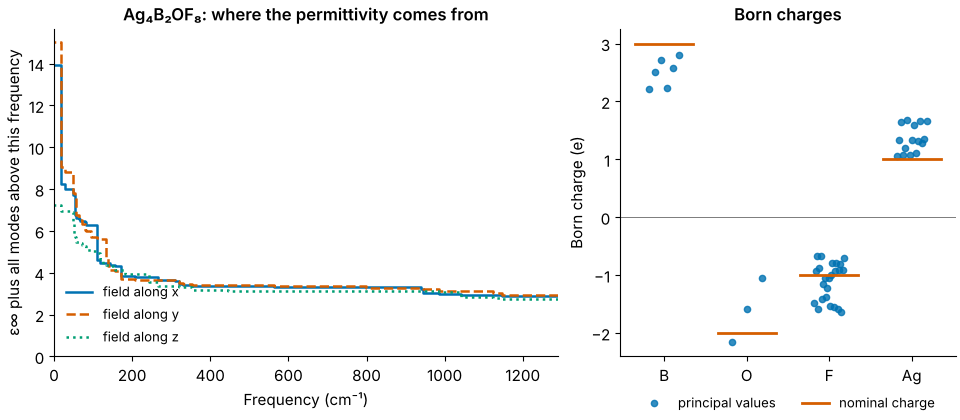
Left: the diagonal entries of the permittivity of polymorph S38 of Ag4B2OF8, as ε∞ plus what each real polar mode adds, summed from the highest mode down, so that they reach the static values at zero frequency. Right: the three principal values of the Born charge of each site, by element.

## Longitudinal modes

A long longitudinal wave of polarisation carries its own field, which stiffens it. For a wave along the unit vector q, the dynamical matrix gains 4π(e²/4πε₀) (q·p)(q·p)′/(V q·ε∞·q) between any two polar modes. The table has the polar modes' frequencies in cm⁻¹, in order, without that field and for waves along each axis. A row needn't be one mode throughout, since the field mixes them.

| No field | q along x | q along y | q along z |
| --- | --- | --- | --- |
| 18.2 | 23.2 | 22.9 | 18.5 |
| 28.1 | 28.8 | 28.8 | 28.2 |
| 41.3 | 41.3 | 41.4 | 41.4 |
| 48.5 | 49.0 | 50.2 | 49.4 |
| 51.9 | 51.9 | 51.9 | 52.5 |
| 52.6 | 55.1 | 53.1 | 54.3 |
| 55.9 | 57.5 | 59.4 | 58.2 |
| 63.1 | 63.5 | 64.7 | 63.1 |
| 66.3 | 66.9 | 66.3 | 66.7 |
| 71.3 | 71.4 | 72.4 | 72.0 |
| 79.0 | 79.3 | 81.4 | 79.4 |
| 83.1 | 84.1 | 83.2 | 84.7 |
| 95.7 | 95.7 | 98.2 | 96.2 |
| 110.5 | 116.9 | 110.7 | 111.2 |
| 117.8 | 124.8 | 118.3 | 120.2 |
| 125.3 | 129.6 | 125.4 | 129.2 |
| 134.0 | 134.1 | 136.5 | 135.2 |
| 138.5 | 138.8 | 142.1 | 138.8 |
| 143.1 | 145.5 | 153.0 | 143.5 |
| 155.7 | 156.3 | 158.2 | 159.3 |
| 172.7 | 182.1 | 182.9 | 172.9 |
| 182.9 | 187.9 | 191.3 | 187.8 |
| 206.1 | 206.9 | 207.1 | 206.6 |
| 242.7 | 244.2 | 243.0 | 252.2 |
| 267.4 | 272.8 | 268.5 | 279.4 |
| 304.4 | 304.5 | 304.8 | 304.4 |
| 310.2 | 310.5 | 310.4 | 310.2 |
| 320.5 | 325.4 | 324.1 | 323.4 |
| 330.1 | 336.2 | 335.5 | 330.3 |
| 354.3 | 358.7 | 356.7 | 365.2 |
| 388.8 | 389.4 | 388.8 | 388.9 |
| 444.7 | 444.8 | 444.7 | 445.5 |
| 469.9 | 470.4 | 470.7 | 470.0 |
| 493.8 | 493.8 | 493.8 | 493.9 |
| 551.1 | 552.0 | 551.6 | 551.1 |
| 564.2 | 565.3 | 568.1 | 564.2 |
| 616.3 | 616.3 | 616.3 | 616.5 |
| 738.3 | 738.3 | 738.3 | 738.5 |
| 798.4 | 801.3 | 807.8 | 798.4 |
| 938.5 | 940.4 | 938.5 | 940.1 |
| 945.1 | 969.0 | 951.3 | 945.4 |
| 986.3 | 1007.2 | 1001.1 | 989.2 |
| 1041.3 | 1047.2 | 1041.6 | 1082.4 |
| 1122.7 | 1130.6 | 1132.9 | 1128.9 |
| 1148.1 | 1159.0 | 1182.1 | 1169.3 |

The Lyddane–Sachs–Teller relation checks the bookkeeping: the product of the squared frequencies with the field, over that without it, has to equal ε(0)/ε∞ along q. Along x the product is 4.818, and 13.930/2.891 = 4.818. Along y the product is 5.137, and 15.058/2.931 = 5.137. Along z the product is 2.623, and 7.223/2.754 = 2.623.

Over all directions the highest polar vibration reaches 1194 cm⁻¹, against 1148 without the field.

## Error bars

The response was calculated again on the same structure in HSE06, from a mesh of 3×3×2, to see how much rests on the functional. That run printed:

```
  ε∞ (high-frequency dielectric tensor):
        2.661376     0.011434     0.005809
        0.011434     2.703385     0.008128
        0.005809     0.008128     2.583509
  Born effective charges Z* (e; rows j = field, columns β = displacement):
    site 0:
         2.43582   -0.03672   -0.12378
        -0.01233    2.48896   -0.20270
        -0.20703   -0.10104    2.49257
    site 1:
         2.53672    0.02425    0.15917
         0.04985    2.65098    0.11785
         0.20068    0.15987    2.37765
    site 2:
         2.53672    0.02425    0.15917
         0.04985    2.65098    0.11785
         0.20068    0.15987    2.37765
    site 3:
         2.43582   -0.03672   -0.12378
        -0.01233    2.48896   -0.20270
        -0.20703   -0.10104    2.49257
    site 4:
        -1.28614   -0.45524   -0.05623
        -0.45562   -1.85551   -0.05002
         0.01505    0.01444   -1.54098
    site 5:
        -1.28614   -0.45524   -0.05623
        -0.45562   -1.85551   -0.05002
         0.01505    0.01444   -1.54098
    site 6:
        -0.73156   -0.01946   -0.15195
        -0.03911   -1.17718   -0.23540
        -0.16212   -0.35351   -1.13171
    site 7:
        -0.71480    0.04750    0.10547
         0.00385   -1.32670    0.36602
         0.07502    0.33678   -1.03064
    site 8:
        -0.71480    0.04750    0.10547
         0.00385   -1.32670    0.36602
         0.07502    0.33678   -1.03064
    site 9:
        -0.73156   -0.01946   -0.15195
        -0.03911   -1.17718   -0.23540
        -0.16212   -0.35351   -1.13171
    site 10:
        -1.30399    0.14735    0.03110
         0.12536   -1.21458   -0.12817
         0.08875   -0.07086   -1.16558
    site 11:
        -1.31346    0.15383    0.03090
         0.12634   -1.18577    0.10396
        -0.00867    0.03705   -1.20772
    site 12:
        -0.99556    0.10959    0.10902
         0.09626   -0.91827   -0.25344
         0.07333   -0.24496   -1.34129
    site 13:
        -1.09630    0.17119   -0.25072
         0.18175   -0.89335    0.20064
        -0.22242    0.18965   -1.21032
    site 14:
        -1.09630    0.17119   -0.25072
         0.18175   -0.89335    0.20064
        -0.22242    0.18965   -1.21032
    site 15:
        -0.99556    0.10959    0.10902
         0.09626   -0.91827   -0.25344
         0.07333   -0.24496   -1.34129
    site 16:
        -1.32850    0.11914    0.29673
         0.14338   -0.92148   -0.05583
         0.33618   -0.04726   -0.99897
    site 17:
        -1.53654    0.10967   -0.17648
         0.11288   -0.90467    0.02657
        -0.20488    0.01060   -0.72705
    site 18:
        -1.53654    0.10967   -0.17648
         0.11288   -0.90467    0.02657
        -0.20488    0.01060   -0.72705
    site 19:
        -1.32850    0.11914    0.29673
         0.14338   -0.92148   -0.05583
         0.33618   -0.04726   -0.99897
    site 20:
        -1.31346    0.15383    0.03090
         0.12634   -1.18577    0.10396
        -0.00867    0.03705   -1.20772
    site 21:
        -1.30399    0.14735    0.03110
         0.12536   -1.21458   -0.12817
         0.08875   -0.07086   -1.16558
    site 22:
         1.63987   -0.07077    0.01044
        -0.04074    1.29821    0.01608
         0.00878    0.01062    1.03500
    site 23:
         1.63987   -0.07077    0.01044
        -0.04074    1.29821    0.01608
         0.00878    0.01062    1.03500
    site 24:
         1.28827   -0.21695   -0.13626
        -0.20898    1.45391    0.15495
        -0.15104    0.16323    1.12306
    site 25:
         1.21658   -0.14450    0.20006
        -0.12818    1.43256   -0.08322
         0.21491   -0.09232    1.29518
    site 26:
         1.17315   -0.09630   -0.04793
        -0.10483    1.19767   -0.04809
        -0.07457   -0.04132    1.63686
    site 27:
         1.26887   -0.02329    0.03236
        -0.01846    1.31846    0.10666
         0.04998    0.06448    1.60305
    site 28:
         1.26887   -0.02329    0.03236
        -0.01846    1.31846    0.10666
         0.04998    0.06448    1.60305
    site 29:
         1.17315   -0.09630   -0.04793
        -0.10483    1.19767   -0.04809
        -0.07457   -0.04132    1.63686
  Z* charge neutrality: 4.251e-1 e pre-enforcement
  solved inside a basis spanned on kpoints, on 4×4×2 k-points, taken by the longest dipole's decay: ε∞ is read to err by 2.3e-2, Z* by 2.2e-1 e
```

Its mean ε∞ is 2.6494, and its Born charges differ from the first run's by at most 0.042 e. Our DFT code puts this run's own error in ε∞ at 0.023.

The mean of ε∞ is 2.86 ± 0.01. None of the tests changes it in these digits. With the field's response in HSE06 instead it is 2.65, which the error bar leaves out.

The mean static permittivity is 12.07 ± 0.45. Worked out again, it changes by 0.441 with every frequency raised by 1.61%, as the tests moved the first frozen mode, with its noise added in quadrature; by 0.001 with the Born charges raised by the program's estimate of their error. In quadrature those give 0.441. With the field's response in HSE06 instead it is 11.29, which the error bar leaves out.

The error bars are numerical, and rounded up. They leave out the functional's own error, which is usually the larger, and all effects of temperature.

```
Our DFT code, r²SCAN, ε∞ and the Born charges: 30 atoms (P-1 at rest), 4×4×3 k-points, 500 eV, 8 s on one NVIDIA H100 GPU
Our DFT code, HSE06, ε∞ and the Born charges: 30 atoms (P-1 at rest), 3×3×2 k-points, 500 eV, 11.4 min on one NVIDIA H100 GPU
```

## Limits

The static value is harmonic, at 0 K and fixed cell shape, and leaves out any conduction by ions or electrons. The gap in r²SCAN is 1.43 eV. Such functionals usually make gaps too narrow, which makes ε∞ too high.
